# Electron–phonon coupling and superconductivity: Os5Pd3, polymorph S1

Os5Pd3 is treated as an alloy, with no charges.

## Electron–phonon coupling and superconductivity of Os5Pd3 in polymorph S1

Structure: S1 (R3m), 16 atoms

Phonons scatter a metal's electrons between states at the Fermi level, and the strength λ of that scattering sets their extra mass and whether they pair. It is λ = N Σ ⟨|∂H/∂q|²⟩/ω², summed over the modes of a supercell, where N is its density of states for one spin, q is a mode's mass-weighted amplitude, and the mean is over pairs of states at the Fermi level.

The modes are sorted by frequency into groups. A group's modes are displaced together, each by A/ω with a random sign, so that the mean square change ΔH of the Hamiltonian is A² times the group's sum, apart from cross terms that average out over patterns of signs. A is set so that no atom moves by more than 0.04 Å. VASP calculates each arrangement forward and reversed. Its Hamiltonian is rebuilt among the states at rest within 2 eV of the Fermi level, from its levels and the overlaps of the smooth orbitals, and ΔH is half the difference of the two.

Gaussians stand for the Fermi surface, and their width is their standard deviation. S is the weighted sum of |ΔH|² over pairs of different states, and P their weight. Pairs that lie too close in wave vector for the supercell to tell apart have the rest of the weight, n² − P, where n is the mesh's own density of states. They take D, the variance of the states' own shifts. So the mean square is [S + (n² − P) D]/n², or S/P where P exceeds n².

The modes are those of the learned potential PET-MAD. The same runs correct their stiffness: r is DFT's restoring work on a group, −Σ F·u over the atoms' forces and displacements, over the potential's, which is A² for each mode. A group's coupling is then λ = N × mean square/(A² r), and its frequency is the potential's times √r.

### The density of states

The electron density of the primitive cell of 16 atoms was converged on a mesh of 11×11×1, in r²SCAN+rVV10:

```
ENCUT = 500
EDIFF = 4.8e-06
NBANDS = 149
ISMEAR = 0
SIGMA = 0.15
METAGGA = R2SCAN
LUSE_VDW = True
BPARAM = 11.95
CPARAM = 0.0093
ISYM = -1
```

```
       N       E                     dE             d eps       ncg     rms          rms(c)
DAV:   1     0.500229174181E+04    0.50023E+04   -0.17061E+05 19790   0.215E+03
DAV:   2    -0.173518725718E+03   -0.51758E+04   -0.49881E+04 18830   0.994E+02
DAV:   3    -0.796153602812E+03   -0.62263E+03   -0.58981E+03 31090   0.365E+02
DAV:   4    -0.842302389544E+03   -0.46149E+02   -0.43653E+02 31050   0.104E+02
DAV:   5    -0.847700376040E+03   -0.53980E+01   -0.51603E+01 31260   0.228E+01
DAV:   6    -0.848784686659E+03   -0.10843E+01   -0.10375E+01 31590   0.694E+00    0.237E+02
DAV:   7    -0.673965356082E+03    0.17482E+03   -0.69881E+01 26020   0.507E+01    0.205E+02
DAV:   8    -0.798299566994E+03   -0.12433E+03   -0.22378E+02 31030   0.909E+01    0.206E+02
DAV:   9    -0.671552442134E+03    0.12675E+03   -0.32601E+02 27060   0.543E+01    0.121E+02
DAV:  10    -0.675703134346E+03   -0.41507E+01   -0.13611E+02 27870   0.447E+01    0.656E+01
DAV:  11    -0.679213742744E+03   -0.35106E+01   -0.60454E+01 27040   0.288E+01    0.339E+01
DAV:  12    -0.674577035819E+03    0.46367E+01   -0.20141E+01 28370   0.162E+01    0.348E+01
DAV:  13    -0.668007180826E+03    0.65699E+01   -0.87642E+00 29230   0.215E+01    0.339E+01
DAV:  14    -0.667093684298E+03    0.91350E+00   -0.99306E+00 29410   0.198E+01    0.271E+01
DAV:  15    -0.666516984638E+03    0.57670E+00   -0.18442E+00 26080   0.565E+00    0.257E+01
DAV:  16    -0.666061130446E+03    0.45585E+00   -0.18350E+00 28810   0.545E+00    0.238E+01
DAV:  17    -0.664743093356E+03    0.13180E+01   -0.33239E+00 27890   0.652E+00    0.185E+01
DAV:  18    -0.665653196979E+03   -0.91010E+00   -0.10353E+01 27900   0.124E+01    0.103E+01
DAV:  19    -0.664813383938E+03    0.83981E+00   -0.12117E+00 28610   0.798E+00    0.949E+00
DAV:  20    -0.664756560206E+03    0.56824E-01   -0.40856E-01 30370   0.345E+00    0.743E+00
DAV:  21    -0.665065762788E+03   -0.30920E+00   -0.29653E-01 28710   0.246E+00    0.679E+00
DAV:  22    -0.664747352026E+03    0.31841E+00   -0.22026E-01 29190   0.277E+00    0.579E+00
DAV:  23    -0.664567480037E+03    0.17987E+00   -0.19426E-01 29890   0.334E+00    0.472E+00
DAV:  24    -0.664394977101E+03    0.17250E+00   -0.22608E-01 29200   0.221E+00    0.332E+00
DAV:  25    -0.664400732173E+03   -0.57551E-02   -0.26783E-02 26580   0.815E-01    0.312E+00
DAV:  26    -0.664351734616E+03    0.48998E-01   -0.52872E-02 29640   0.116E+00    0.210E+00
DAV:  27    -0.664364313644E+03   -0.12579E-01   -0.95629E-03 29700   0.533E-01    0.217E+00
DAV:  28    -0.664339236578E+03    0.25077E-01   -0.31220E-02 29620   0.982E-01    0.147E+00
DAV:  29    -0.664327554929E+03    0.11682E-01   -0.40605E-02 29660   0.979E-01    0.905E-01
DAV:  30    -0.664328773194E+03   -0.12183E-02   -0.26041E-02 31760   0.822E-01    0.967E-01
DAV:  31    -0.664327990824E+03    0.78237E-03   -0.29186E-03 26030   0.292E-01    0.922E-01
DAV:  32    -0.664326126630E+03    0.18642E-02   -0.40960E-03 31170   0.283E-01    0.761E-01
DAV:  33    -0.664328616616E+03   -0.24900E-02   -0.10241E-02 29450   0.469E-01    0.685E-01
DAV:  34    -0.664328215942E+03    0.40067E-03   -0.15181E-03 29790   0.162E-01    0.702E-01
DAV:  35    -0.664327238560E+03    0.97738E-03   -0.63472E-04 27580   0.986E-02    0.565E-01
DAV:  36    -0.664325537422E+03    0.17011E-02   -0.47948E-03 28200   0.336E-01    0.198E-01
DAV:  37    -0.664325793957E+03   -0.25653E-03   -0.42899E-04 25970   0.930E-02    0.159E-01
DAV:  38    -0.664325711795E+03    0.82162E-04   -0.13898E-04 23210   0.679E-02    0.128E-01
DAV:  39    -0.664325625867E+03    0.85928E-04   -0.62596E-04 29530   0.129E-01    0.757E-02
DAV:  40    -0.664325671476E+03   -0.45609E-04   -0.20629E-04 27700   0.760E-02    0.104E-01
DAV:  41    -0.664325670181E+03    0.12952E-05   -0.28112E-05 20510   0.300E-02
   1 F= -.66432567E+03 E0= -.66423059E+03  d E =-.190163E+00
 E-fermi :  11.5984
```

With that density and the kinetic-energy density held, the levels were found again on a mesh of 21×21×2, where the electrons fill them to 11.6144 eV. That mesh gives:

| Gaussians' width (eV) | States per eV, spin and cell at the Fermi level |
| --- | --- |
| 0.05 | 8.3056 |
| 0.1 | 8.0261 |
| 0.15 | 7.7266 |
| 0.2 | 7.5015 |
| 0.3 | 7.1847 |

With Gaussians of 0.1 eV, from −1 to +1 eV about the Fermi level in steps of 0.05 eV, it is:

```
8.088 7.788 7.560 7.460 7.473 7.545 7.637 7.756 7.923 8.146 8.410 8.677 8.907 9.074 9.155 9.116 8.961 8.750 8.543 8.327 8.026 7.556 6.897 6.116 5.348 4.719 4.292 4.060 3.993 4.061 4.215 4.384 4.515 4.594 4.625 4.593 4.479 4.312 4.181 4.172 4.313
```

λ and the Sommerfeld coefficient take the density of states at 0.05 eV, 1.038 per eV and atom, the narrowest width that agrees within a tenth with the 1.089 of the carriers' calculation, which interpolates the bands and smears them as at 300 K. Their difference is taken as its error, which that choice keeps under a tenth.

### The main supercell, of 64 atoms

Its vectors are 5.47, 5.47 and 35.17 Å long. The potential's phonons, in THz, are:

```
0.65 0.66 0.67 0.67 1.28 1.28 1.32 1.32 1.43 1.64 1.89 1.89 1.94 1.95 2.36 2.37
2.50 2.51 2.52 2.54 2.54 2.55 2.56 2.57 2.79 2.79 2.81 2.96 2.97 3.00 3.01 3.01
3.15 3.21 3.21 3.23 3.23 3.23 3.23 3.34 3.35 3.35 3.40 3.42 3.42 3.43 3.43 3.45
3.48 3.49 3.51 3.52 3.52 3.53 3.57 3.57 3.58 3.58 3.58 3.67 3.68 3.74 3.77 3.77
3.77 3.82 3.85 3.86 3.92 3.93 3.93 3.95 4.03 4.04 4.04 4.04 4.04 4.08 4.08 4.13
4.13 4.13 4.19 4.20 4.23 4.23 4.27 4.28 4.32 4.33 4.40 4.41 4.42 4.42 4.42 4.42
4.46 4.46 4.47 4.47 4.55 4.55 4.57 4.58 4.59 4.59 4.62 4.62 4.65 4.66 4.68 4.68
4.77 4.78 4.79 4.79 4.80 4.81 4.82 4.83 4.94 4.94 4.95 4.95 4.95 4.95 5.00 5.01
5.01 5.04 5.06 5.08 5.08 5.29 5.29 5.30 5.34 5.41 5.41 5.42 5.58 5.59 5.60 5.62
5.63 5.63 5.74 5.79 5.80 5.81 5.81 5.87 5.91 5.92 5.92 6.01 6.01 6.02 6.04 6.12
6.12 6.13 6.16 6.17 6.18 6.21 6.22 6.22 6.30 6.57 6.57 6.58 6.61 6.72 6.72 6.72
6.82 6.85 6.85 6.85 6.93 6.94 6.94 7.09 7.09 7.09 7.17 7.18 7.19
```

| Group | Modes | From (THz) | To (THz) | Geometric mean (THz) | Share on Pd | Share on Os |
| --- | --- | --- | --- | --- | --- | --- |
| 1 | 9 | 0.65 | 1.43 | 0.97 | 0.50 | 0.50 |
| 2 | 15 | 1.64 | 2.57 | 2.26 | 0.39 | 0.61 |
| 3 | 44 | 2.79 | 3.86 | 3.38 | 0.33 | 0.67 |
| 4 | 65 | 3.92 | 5.08 | 4.50 | 0.34 | 0.66 |
| 5 | 56 | 5.29 | 7.19 | 6.17 | 0.43 | 0.57 |

At rest, on a 5×5×1 mesh of 13 distinct wave vectors, VASP gave the lines below. Each batch of displaced runs had its own run at rest, so n and P can differ in their last digits from those shown.

```
       N       E                     dE             d eps       ncg     rms          rms(c)
DAV:   1    -0.319474497654E+04   -0.31947E+04   -0.46803E+02 25785   0.123E+02    0.161E+02
DAV:   2    -0.366810137686E+04   -0.47336E+03   -0.66268E+03 24585   0.997E+01    0.201E+02
DAV:   3    -0.277729052400E+04    0.89081E+03   -0.27926E+03 23340   0.982E+01    0.130E+02
DAV:   4    -0.263291722855E+04    0.14437E+03   -0.12209E+03 24000   0.833E+01    0.723E+01
DAV:   5    -0.265561398920E+04   -0.22697E+02   -0.39799E+02 23535   0.566E+01    0.658E+01
DAV:   6    -0.267371652228E+04   -0.18103E+02   -0.11973E+02 23700   0.343E+01    0.656E+01
DAV:   7    -0.266977109891E+04    0.39454E+01   -0.48636E+01 23595   0.157E+01    0.617E+01
DAV:   8    -0.266644911011E+04    0.33220E+01   -0.20417E+01 25155   0.150E+01    0.506E+01
DAV:   9    -0.266645426031E+04   -0.51502E-02   -0.28947E+01 23985   0.164E+01    0.474E+01
DAV:  10    -0.267385357676E+04   -0.73993E+01   -0.35922E+01 24000   0.238E+01    0.411E+01
DAV:  11    -0.266304386937E+04    0.10810E+02   -0.56866E+01 24480   0.198E+01    0.262E+01
DAV:  12    -0.266413372976E+04   -0.10899E+01   -0.35447E+01 25365   0.225E+01    0.283E+01
DAV:  13    -0.265788852282E+04    0.62452E+01   -0.17436E+01 24075   0.129E+01    0.153E+01
DAV:  14    -0.265913798499E+04   -0.12495E+01   -0.69155E+00 24090   0.841E+00    0.189E+01
DAV:  15    -0.265802080425E+04    0.11172E+01   -0.16309E+00 23385   0.336E+00    0.158E+01
DAV:  16    -0.265809352362E+04   -0.72719E-01   -0.31144E-01 22605   0.244E+00    0.146E+01
DAV:  17    -0.265739927141E+04    0.69425E+00   -0.11104E+00 25185   0.334E+00    0.979E+00
DAV:  18    -0.265728240602E+04    0.11687E+00   -0.10945E+00 23865   0.377E+00    0.531E+00
DAV:  19    -0.265715803114E+04    0.12437E+00   -0.47504E-01 24540   0.263E+00    0.390E+00
DAV:  20    -0.265714713263E+04    0.10899E-01   -0.17711E-01 24450   0.123E+00    0.301E+00
DAV:  21    -0.265711870839E+04    0.28424E-01   -0.10432E-01 23520   0.131E+00    0.202E+00
DAV:  22    -0.265711020694E+04    0.85014E-02   -0.43082E-02 22920   0.777E-01    0.153E+00
DAV:  23    -0.265710108517E+04    0.91218E-02   -0.19453E-02 23895   0.486E-01    0.958E-01
DAV:  24    -0.265710044609E+04    0.63909E-03   -0.11691E-02 24105   0.287E-01    0.694E-01
DAV:  25    -0.265709998853E+04    0.45755E-03   -0.64780E-03 23010   0.346E-01    0.454E-01
DAV:  26    -0.265709949409E+04    0.49444E-03   -0.35184E-03 24375   0.253E-01    0.337E-01
DAV:  27    -0.265709982184E+04   -0.32775E-03   -0.18865E-03 25290   0.181E-01    0.300E-01
DAV:  28    -0.265709981562E+04    0.62215E-05   -0.96519E-04 23970   0.134E-01    0.292E-01
DAV:  29    -0.265709974591E+04    0.69705E-04   -0.46402E-04 23340   0.980E-02    0.279E-01
DAV:  30    -0.265709928861E+04    0.45730E-03   -0.48298E-04 21465   0.968E-02    0.156E-01
DAV:  31    -0.265709917083E+04    0.11777E-03   -0.28587E-04 21090   0.586E-02    0.107E-01
DAV:  32    -0.265709918038E+04   -0.95443E-05   -0.72500E-05 19830   0.301E-02    0.853E-02
DAV:  33    -0.265709917071E+04    0.96620E-05   -0.32979E-05 15690   0.185E-02    0.624E-02
DAV:  34    -0.265709916755E+04    0.31605E-05   -0.28876E-05 16050   0.201E-02
   1 F= -.26570992E+04 E0= -.26567290E+04  d E =-.740377E+00
 E-fermi :  11.6477
```

The root mean square force is 0.030 eV/Å. The levels within 0.45 eV of the Fermi level, measured from it, are:

```
Γ: −0.433 −0.433 −0.415 −0.404 −0.345 −0.345 −0.309 −0.307 −0.271 −0.271 −0.253 −0.250 −0.249 −0.233 −0.233 −0.215 −0.071 −0.053 −0.053 −0.023 0.041 0.041 0.042 0.063 0.063 0.067 0.069 0.069 0.093 0.093 0.131 0.131 0.133 0.226 0.226 0.233 0.364 0.378 0.378
(0, 0.2, 0): −0.404 −0.360 −0.333 −0.333 −0.270 −0.264 −0.257 −0.257 −0.239 −0.211 −0.142 −0.142 −0.110 −0.069 −0.013 0.022 0.026 0.026 0.142 0.142 0.180 0.181 0.232 0.268 0.268 0.346 0.346 0.402
(0, 0.4, 0): −0.419 −0.419 −0.403 −0.386 −0.305 −0.296 −0.249 −0.249 −0.218 −0.212 −0.148 −0.074 −0.074 −0.029 −0.029 0.016 0.027 0.042 0.117 0.149 0.149 0.172 0.178 0.242 0.307 0.307 0.345 0.445
(0.2, −0.4, 0): −0.434 −0.387 −0.369 −0.355 −0.355 −0.292 −0.282 −0.257 −0.257 −0.257 −0.228 −0.156 −0.109 −0.109 −0.064 0.057 0.085 0.085 0.128 0.166 0.166 0.255 0.255 0.322 0.322 0.444
(0.2, −0.2, 0): −0.440 −0.402 −0.382 −0.378 −0.321 −0.305 −0.302 −0.259 −0.248 −0.234 −0.206 −0.130 −0.119 −0.075 −0.067 −0.033 0.016 0.020 0.042 0.042 0.092 0.092 0.161 0.163 0.185 0.186
(0.2, 0, 0): −0.422 −0.386 −0.359 −0.330 −0.286 −0.268 −0.263 −0.260 −0.234 −0.207 −0.143 −0.131 −0.113 −0.069 −0.023 0.015 0.021 0.024 0.142 0.144 0.193 0.223 0.233 0.269 0.279 0.346 0.357 0.363
(0.2, 0.2, 0): −0.422 −0.386 −0.359 −0.330 −0.286 −0.268 −0.263 −0.260 −0.234 −0.207 −0.143 −0.131 −0.113 −0.069 −0.023 0.015 0.021 0.024 0.142 0.144 0.193 0.223 0.233 0.269 0.279 0.346 0.357 0.363
(0.2, 0.4, 0): −0.440 −0.402 −0.382 −0.378 −0.321 −0.305 −0.302 −0.259 −0.248 −0.234 −0.206 −0.130 −0.119 −0.074 −0.067 −0.033 0.016 0.020 0.041 0.042 0.092 0.092 0.161 0.163 0.185 0.186
(0.4, −0.4, 0): −0.415 −0.380 −0.369 −0.354 −0.353 −0.303 −0.278 −0.250 −0.232 −0.229 −0.204 −0.154 −0.130 −0.122 −0.075 0.060 0.073 0.083 0.123 0.165 0.165 0.280 0.293 0.349 0.352 0.444
(0.4, −0.2, 0): −0.415 −0.380 −0.369 −0.354 −0.353 −0.303 −0.278 −0.250 −0.232 −0.229 −0.204 −0.154 −0.130 −0.122 −0.075 0.060 0.073 0.083 0.123 0.165 0.165 0.280 0.293 0.349 0.352 0.444
(0.4, 0, 0): −0.425 −0.419 −0.403 −0.403 −0.283 −0.245 −0.244 −0.216 −0.188 −0.161 −0.149 −0.089 −0.067 −0.029 −0.028 −0.010 0.028 0.035 0.051 0.085 0.138 0.149 0.178 0.243 0.302 0.311 0.446
(0.4, 0.2, 0): −0.422 −0.397 −0.397 −0.392 −0.314 −0.309 −0.309 −0.259 −0.259 −0.225 −0.202 −0.131 −0.131 −0.104 −0.066 −0.026 0.019 0.030 0.041 0.041 0.092 0.092 0.166 0.166 0.186 0.186
(0.4, 0.4, 0): −0.425 −0.419 −0.403 −0.403 −0.283 −0.245 −0.244 −0.216 −0.188 −0.161 −0.149 −0.089 −0.067 −0.029 −0.028 −0.010 0.028 0.035 0.051 0.085 0.138 0.149 0.178 0.243 0.302 0.311 0.446
```

With Gaussians of 0.15 eV this mesh has n = 32.5419 states per eV and spin, and its pairs of different states have the weight P = 1024.4382 per eV².

As an example of the elements, these are the sizes in meV of pattern 1's ΔH among the levels nearest the Fermi level at Γ, which lie at −0.053, −0.053, −0.023, 0.041, 0.041 and 0.042 eV:

```
Group 1
   4.28    4.80    0.00    0.72    0.14    0.00
   4.80    3.31    0.00    0.00    0.85    0.00
   0.00    0.00    5.16    0.00    0.00    0.69
   0.72    0.00    0.00    1.78    2.11    0.01
   0.14    0.85    0.00    2.11    6.51    0.03
   0.00    0.00    0.69    0.01    0.03    0.07
Group 2
   3.37    1.41    1.47    0.17    0.60    0.81
   1.41    5.68    1.11    0.73    1.10    0.28
   1.47    1.11    5.77    0.20    0.19    1.17
   0.17    0.73    0.20    1.81    0.80    0.02
   0.60    1.10    0.19    0.80    0.06    0.02
   0.81    0.28    1.17    0.02    0.02    2.12
Group 3
   5.17    7.85    2.76    1.73    2.96    7.87
   7.85    8.22    2.76    2.85    0.97    2.81
   2.76    2.76    2.79    0.25    0.74    2.11
   1.73    2.85    0.25    3.55    1.22    0.81
   2.96    0.97    0.74    1.22    6.65    0.55
   7.87    2.81    2.11    0.81    0.55    5.07
Group 4
   6.46    2.49    1.93    0.18    0.10    0.77
   2.49    4.80    1.01    0.39    0.08    0.81
   1.93    1.01    2.83    5.13    1.01    0.22
   0.18    0.39    5.13    2.45    0.07    0.77
   0.10    0.08    1.01    0.07    2.61    0.03
   0.77    0.81    0.22    0.77    0.03    2.71
Group 5
   0.11    1.66    0.79    1.68    1.59    2.91
   1.66    4.03    5.70    1.65    1.71    2.26
   0.79    5.70    7.50    0.93    0.41    0.00
   1.68    1.65    0.93    0.79    0.05    1.22
   1.59    1.71    0.41    0.05    0.88    0.68
   2.91    2.26    0.00    1.22    0.68    0.93
```

Pattern 1. VASP's last line for each group, forward and then reversed:

```
   1 F= -.26570929E+04 E0= -.26567235E+04  d E =-.738643E+00
   1 F= -.26570869E+04 E0= -.26567170E+04  d E =-.739945E+00
   1 F= -.26570517E+04 E0= -.26566824E+04  d E =-.738599E+00
   1 F= -.26570525E+04 E0= -.26566833E+04  d E =-.738417E+00
   1 F= -.26569573E+04 E0= -.26565888E+04  d E =-.737021E+00
   1 F= -.26569610E+04 E0= -.26565914E+04  d E =-.739252E+00
   1 F= -.26569663E+04 E0= -.26565974E+04  d E =-.737860E+00
   1 F= -.26569676E+04 E0= -.26565975E+04  d E =-.740397E+00
   1 F= -.26568451E+04 E0= -.26564757E+04  d E =-.738785E+00
   1 F= -.26568598E+04 E0= -.26564911E+04  d E =-.737473E+00
```

| Group | A² (meV) | DFT's work (meV) | S (meV²/eV²) | D (meV²) | Mean square (meV²) | Its λ |
| --- | --- | --- | --- | --- | --- | --- |
| 1 | 1.6684 | 18.32 | 916.336 | 11.106 | 1.227 | 0.0205 |
| 2 | 4.8524 | 93.25 | 10211.977 | 20.016 | 10.296 | 0.0539 |
| 3 | 5.6335 | 279.30 | 27288.975 | 22.750 | 26.513 | 0.1391 |
| 4 | 3.7930 | 267.54 | 14991.356 | 19.030 | 14.778 | 0.1183 |
| 5 | 8.7574 | 494.74 | 24449.513 | 35.603 | 24.248 | 0.0909 |

Pattern 2. VASP's last line for each group, forward and then reversed:

```
   1 F= -.26570894E+04 E0= -.26567192E+04  d E =-.740420E+00
   1 F= -.26570950E+04 E0= -.26567259E+04  d E =-.738211E+00
   1 F= -.26570627E+04 E0= -.26566937E+04  d E =-.738008E+00
   1 F= -.26570630E+04 E0= -.26566935E+04  d E =-.739018E+00
   1 F= -.26569893E+04 E0= -.26566203E+04  d E =-.737865E+00
   1 F= -.26569864E+04 E0= -.26566182E+04  d E =-.736407E+00
   1 F= -.26568685E+04 E0= -.26564997E+04  d E =-.737549E+00
   1 F= -.26568727E+04 E0= -.26565030E+04  d E =-.739449E+00
   1 F= -.26567677E+04 E0= -.26563995E+04  d E =-.736563E+00
   1 F= -.26567668E+04 E0= -.26563986E+04  d E =-.736477E+00
```

| Group | A² (meV) | DFT's work (meV) | S (meV²/eV²) | D (meV²) | Mean square (meV²) | Its λ |
| --- | --- | --- | --- | --- | --- | --- |
| 1 | 1.2354 | 14.19 | 731.339 | 7.981 | 0.951 | 0.0214 |
| 2 | 3.7151 | 72.23 | 6870.544 | 13.218 | 6.919 | 0.0473 |
| 3 | 4.5201 | 225.35 | 25174.161 | 11.286 | 24.142 | 0.1578 |
| 4 | 6.3197 | 458.36 | 26078.602 | 29.441 | 25.588 | 0.1229 |
| 5 | 11.7703 | 667.72 | 29842.274 | 28.020 | 29.096 | 0.0812 |

Pattern 3. VASP's last line for each group, forward and then reversed:

```
   1 F= -.26570905E+04 E0= -.26567204E+04  d E =-.740234E+00
   1 F= -.26570957E+04 E0= -.26567263E+04  d E =-.738718E+00
   1 F= -.26570496E+04 E0= -.26566807E+04  d E =-.737994E+00
   1 F= -.26570495E+04 E0= -.26566805E+04  d E =-.738031E+00
   1 F= -.26569719E+04 E0= -.26566031E+04  d E =-.737599E+00
   1 F= -.26569659E+04 E0= -.26565977E+04  d E =-.736344E+00
   1 F= -.26569750E+04 E0= -.26566057E+04  d E =-.738577E+00
   1 F= -.26569758E+04 E0= -.26566060E+04  d E =-.739776E+00
   1 F= -.26569221E+04 E0= -.26565537E+04  d E =-.736725E+00
   1 F= -.26569290E+04 E0= -.26565591E+04  d E =-.739758E+00
```

| Group | A² (meV) | DFT's work (meV) | S (meV²/eV²) | D (meV²) | Mean square (meV²) | Its λ |
| --- | --- | --- | --- | --- | --- | --- |
| 1 | 1.1200 | 10.97 | 1022.211 | 9.908 | 1.288 | 0.0320 |
| 2 | 5.0271 | 101.77 | 9391.552 | 17.020 | 9.424 | 0.0476 |
| 3 | 5.3424 | 261.52 | 28410.725 | 13.760 | 27.277 | 0.1509 |
| 4 | 3.5334 | 248.61 | 15042.554 | 15.044 | 14.695 | 0.1262 |
| 5 | 6.1595 | 349.23 | 16276.310 | 14.785 | 15.853 | 0.0845 |

Here N = 4 × 8.3056 = 33.2223 per eV, which is kept at every width. Averaged over the patterns:

| Group | r | Frequency times √r (THz) | λ at 0.05 eV | λ at 0.1 eV | λ at 0.15 eV | λ at 0.2 eV | λ at 0.3 eV |
| --- | --- | --- | --- | --- | --- | --- | --- |
| 1 | 1.195 | 1.06 | 0.0264 | 0.0245 | 0.0246 | 0.0244 | 0.0239 |
| 2 | 1.309 | 2.59 | 0.0417 | 0.0476 | 0.0496 | 0.0515 | 0.0542 |
| 3 | 1.124 | 3.58 | 0.1818 | 0.1568 | 0.1493 | 0.1476 | 0.1521 |
| 4 | 1.094 | 4.71 | 0.1409 | 0.1244 | 0.1225 | 0.1272 | 0.1394 |
| 5 | 1.011 | 6.21 | 0.0789 | 0.0844 | 0.0856 | 0.0887 | 0.0968 |
| Sum |  |  | 0.4697 | 0.4377 | 0.4315 | 0.4395 | 0.4664 |

### The coupling and the temperature

| Gaussians' width (eV) | States per eV and atom at the Fermi level | λ in 64 atoms, at a fixed density of states |
| --- | --- | --- |
| 0.05 | 1.0382 | 0.470 |
| 0.1 | 1.0033 | 0.438 |
| 0.15 | 0.9658 | 0.431 |
| 0.2 | 0.9377 | 0.440 |
| 0.3 | 0.8981 | 0.466 |

The main supercell's patterns give 0.423, 0.431 and 0.441 at 0.15 eV, and their mean is λ = 0.431. Each group's standard deviation over the patterns, as a share of its mean, is 0.26, 0.07, 0.06, 0.03 and 0.06. Times its part of λ and over √3, these give 0.0037, 0.0021, 0.0055, 0.0023 and 0.0029, which in quadrature are the sampling error. The other errors are the average's largest change over the widths at which its mesh keeps half its density of states, and the density of states' error, given above:

| Sampling | Difference from the smaller cell, its sampling included | Gaussians' width in the average | In the density of states | In quadrature |
| --- | --- | --- | --- | --- |
| 0.008 | not tested | 0.038 | 0.021 | 0.044 |

At 47.99 K for each THz the groups' frequencies are 51, 124, 172, 226 and 298 K. Weighted by their parts of λ, their logarithmic mean is ω_log = 186 K and their root mean square is ω₂ = 210 K.

Allen and Dynes's formula is Tc = f₁ f₂ (ω_log/1.2) exp[−1.04 (1 + λ)/(λ − μ* (1 + 0.62 λ))], with f₁ = [1 + (λ/(2.46 (1 + 3.8 μ*)))^(3/2)]^(1/3) and f₂ = 1 + (ω₂/ω_log − 1) λ²/(λ² + (1.82 (1 + 6.3 μ*) ω₂/ω_log)²). It is zero where the denominator isn't positive. For μ* = 0.1 the denominator is 0.305, f₁ = 1.015 and f₂ = 1.002. In K, at λ and at the two ends of its bar:

| Coulomb repulsion μ*, a setting | At λ = 0.43 | At λ = 0.39 | At λ = 0.48 |
| --- | --- | --- | --- |
| 0 | 5.1 | 3.8 | 6.4 |
| 0.1 | 1.2 | 0.65 | 1.9 |
| 0.13 | 0.59 | 0.26 | 1.1 |
| 0.16 | 0.23 | 0.07 | 0.52 |

The electrons' heat capacity is γT, with γ = (π²k²/3) × 1.0382 per eV and atom × (1 + λ) = 3.503 mJ/K² for a mole of atoms.

The density's relative error, 0.049, moves both factors, and λ's other errors come to 0.039, so γ's bar is 2.447 × √(0.039² + [0.049 × (1 + 2λ)]²) = 0.244 mJ/K².

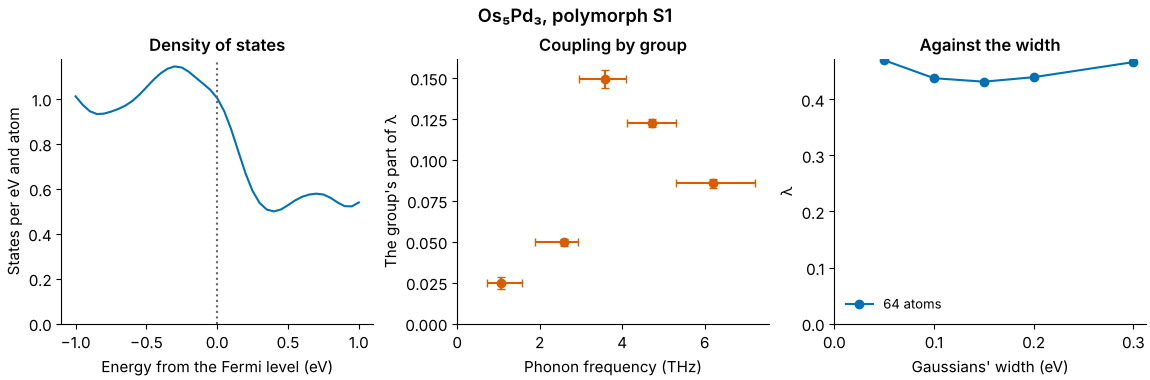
The density of states of both spins, with Gaussians of 0.1 eV (left). Each group of phonons' part of the coupling λ in the main supercell, with its range of frequencies and its sampling error (middle). The whole of λ against the width of the Gaussians that stand for the Fermi surface, at a fixed density of states (right).

### Limits

The main supercell holds 4 of the phonons' wave vectors.

A supercell of 144 atoms wasn't run, so λ's change with the cell's size is untested.

The Coulomb repulsion μ* wasn't calculated, so the temperature is given for several settings, and always with the same mean phonon.

Every mode takes its group's mean correction to the stiffness, though the coupling itself softens the modes that couple most. Using the mean therefore tends to underestimate λ, which no bar covers.

The theory is isotropic and harmonic. Spin polarisation, spin fluctuations and spin–orbit coupling are left out, and no bar covers those or the functional's error.

### Wall time and hardware

Phonons by finite displacements in PET-MAD, supercells of 144 and 64 atoms: 47 s of wall time on 16 virtual x86-64 CPUs (Intel(R) Xeon(R) Processor), loading included
VASP, r²SCAN+rVV10, 16 atoms on 441 wave vectors: 3048 s of wall time on 60 virtual x86-64 CPUs
VASP, r²SCAN+rVV10, displaced supercell of 64 atoms on 13 wave vectors: a median of 1351 s of wall time each over 30 runs, on 60 virtual x86-64 CPUs
